# Infrared spectrum and reflectivity: Na15TaVSbO15, polymorph F1

The nominal charges in Na15TaVSbO15 are Na +1, Ta +5, V +5, Sb +5 and O -2.

The state of this polymorph that was run is F1-1.

## The lines

A vibration absorbs infrared light if it moves charge. Its dipole p is the sum over the atoms of the Born charge times the mass-weighted eigenvector over the root of the mass. The modes are from r²SCAN+rVV10 and the Born charges from r²SCAN, both in our DFT code. A line's strength, averaged over directions, is 974.88 |p|² in km/mol of cells, with p in e/√amu. For the strongest, at 408 cm⁻¹ (A″), that is 974.88 × 1.34433 = 1310.6 km/mol, and the cell holds one formula unit.

| cm⁻¹ | µm | Symmetry | Strength (km/mol per formula unit) | Share of all (%) | Share along x, y, z (%) | Kinetic energy and motion |
| --- | --- | --- | --- | --- | --- | --- |
| 76.5 | 130.7 | A′ (⊥ b) | 41.0 | 0.3 | 8 0 92 | O 46%, V 28%, Na 17% |
| 84.2 | 118.8 | A″ (∥ b) | 48.2 | 0.4 | 0 100 0 | O 66%, V 16% |
| 94.7 | 105.6 | A′ (⊥ b) | 13.3 | 0.1 | 62 0 38 | Ta 33%, Na 26%, O 21% |
| 96.4 | 103.8 | A″ (∥ b) | 10.5 | 0.1 | 0 100 0 | Na 44%, Ta 27%, O 17% |
| 103.7 | 96.5 | A′ (⊥ b) | 1.50 | 0.0 | 4 0 96 | Ta 33%, Na 32%, O 18% |
| 109.9 | 91.0 | A″ (∥ b) | 2.03 | 0.0 | 0 100 0 | Na 90% |
| 123.5 | 80.9 | A″ (∥ b) | 25.3 | 0.2 | 0 100 0 | Na 65%, O 28% |
| 125.8 | 79.5 | A′ (⊥ b) | 46.1 | 0.4 | 88 0 12 | O 44%, V 25%, Na 24% |
| 129.2 | 77.4 | A″ (∥ b) | 7.51 | 0.1 | 0 100 0 | Na 78%, O 17% |
| 133.9 | 74.7 | A″ (∥ b) | 25.4 | 0.2 | 0 100 0 | Na 75%, O 20% |
| 135.7 | 73.7 | A′ (⊥ b) | 27.2 | 0.2 | 1 0 99 | Na 78%, O 17% |
| 149.6 | 66.9 | A′ (⊥ b) | 109 | 0.8 | 80 0 20 | Na 70% |
| 154.1 | 64.9 | A′ (⊥ b) | 28.9 | 0.2 | 15 0 85 | Na 59%, O 32% |
| 157.8 | 63.4 | A″ (∥ b) | 14.0 | 0.1 | 0 100 0 | Na 78% |
| 158.9 | 62.9 | A″ (∥ b) | 35.0 | 0.3 | 0 100 0 | Na 78%, O 17% |
| 160.2 | 62.4 | A′ (⊥ b) | 31.4 | 0.2 | 63 0 37 | Na 69%, O 18% |
| 165.8 | 60.3 | A″ (∥ b) | 41.5 | 0.3 | 0 100 0 | Na 69%, O 25% |
| 171.5 | 58.3 | A′ (⊥ b) | 15.9 | 0.1 | 88 0 12 | Na 85% |
| 174.1 | 57.4 | A′ (⊥ b) | 22.7 | 0.2 | 82 0 18 | Na 76% |
| 174.4 | 57.3 | A″ (∥ b) | 5.06 | 0.0 | 0 100 0 | Na 87% |
| 181.3 | 55.1 | A′ (⊥ b) | 14.1 | 0.1 | 66 0 34 | Na 76% |
| 181.4 | 55.1 | A″ (∥ b) | 0.338 | 0.0 | 0 100 0 | Na 47%, O 33% |
| 182.6 | 54.8 | A′ (⊥ b) | 87.1 | 0.7 | 2 0 98 | Na 83% |
| 186.2 | 53.7 | A″ (∥ b) | 69.9 | 0.5 | 0 100 0 | Na 70%, O 24% |
| 189.5 | 52.8 | A′ (⊥ b) | 1.85 | 0.0 | 89 0 11 | Na 87% |
| 190.5 | 52.5 | A″ (∥ b) | 3.40 | 0.0 | 0 100 0 | Na 82% |
| 197.2 | 50.7 | A″ (∥ b) | 25.6 | 0.2 | 0 100 0 | Na 83%, O 16% |
| 201.2 | 49.7 | A′ (⊥ b) | 52.3 | 0.4 | 98 0 2 | Na 78%, O 21% |
| 205.8 | 48.6 | A′ (⊥ b) | 8.84 | 0.1 | 93 0 7 | Na 87% |
| 207.6 | 48.2 | A″ (∥ b) | 39.2 | 0.3 | 0 100 0 | Na 63%, O 32% |
| 211.5 | 47.3 | A″ (∥ b) | 0.0011 | 0.0 | 0 100 0 | Na 82%, O 15% |
| 212.6 | 47.0 | A′ (⊥ b) | 90.4 | 0.7 | 33 0 67 | Na 77% |
| 218.4 | 45.8 | A′ (⊥ b) | 40.5 | 0.3 | 39 0 61 | Na 73%, O 20% |
| 220.3 | 45.4 | A″ (∥ b) | 6.95 | 0.1 | 0 100 0 | Na 88% |
| 222.5 | 44.9 | A′ (⊥ b) | 9.24 | 0.1 | 25 0 75 | Na 89% |
| 227.3 | 44.0 | A″ (∥ b) | 2.16 | 0.0 | 0 100 0 | Na 75%, O 24% |
| 230.2 | 43.4 | A′ (⊥ b) | 87.3 | 0.7 | 1 0 99 | Na 90% |
| 237.4 | 42.1 | A′ (⊥ b) | 41.1 | 0.3 | 29 0 71 | Na 77%, O 21% |
| 240.8 | 41.5 | A″ (∥ b) | 52.8 | 0.4 | 0 100 0 | Na 58%, O 37% |
| 243.5 | 41.1 | A″ (∥ b) | 0.0166 | 0.0 | 0 100 0 | Na 78%, O 17% |
| 243.5 | 41.1 | A′ (⊥ b) | 2.66 | 0.0 | 49 0 51 | Na 79%, O 17% |
| 247.9 | 40.3 | A′ (⊥ b) | 30.1 | 0.2 | 85 0 15 | Na 89% |
| 252.5 | 39.6 | A″ (∥ b) | 5.23 | 0.0 | 0 100 0 | Na 78%, O 21% |
| 254.3 | 39.3 | A″ (∥ b) | 2.47 | 0.0 | 0 100 0 | Na 75%, O 22% |
| 258.1 | 38.7 | A′ (⊥ b) | 25.8 | 0.2 | 85 0 15 | Na 82% |
| 262.9 | 38.0 | A″ (∥ b) | 5.06 | 0.0 | 0 100 0 | Na 67%, O 27% |
| 268.6 | 37.2 | A″ (∥ b) | 12.8 | 0.1 | 0 100 0 | Na 52%, O 45% |
| 269.5 | 37.1 | A′ (⊥ b) | 26.4 | 0.2 | 25 0 75 | Na 70%, O 26% |
| 271.2 | 36.9 | A″ (∥ b) | 14.0 | 0.1 | 0 100 0 | Na 83%, O 17% |
| 271.3 | 36.9 | A′ (⊥ b) | 114 | 0.9 | 19 0 81 | Na 87% |
| 279.4 | 35.8 | A′ (⊥ b) | 63.4 | 0.5 | 98 0 2 | Na 77% |
| 282.6 | 35.4 | A′ (⊥ b) | 59.3 | 0.5 | 33 0 67 | Na 79% |
| 286.9 | 34.9 | A″ (∥ b) | 43.4 | 0.3 | 0 100 0 | Na 63%, O 30% |
| 289.3 | 34.6 | A′ (⊥ b) | 21.8 | 0.2 | 11 0 89 | Na 90% |
| 297.0 | 33.7 | A″ (∥ b) | 186 | 1.4 | 0 100 0 | Na 66%, O 27% |
| 298.7 | 33.5 | A′ (⊥ b) | 158 | 1.2 | 97 0 3 | Na 70%, O 28% |
| 309.2 | 32.3 | A′ (⊥ b) | 23.0 | 0.2 | 46 0 54 | Na 68%, O 31% |
| 313.6 | 31.9 | A″ (∥ b) | 6.47 | 0.0 | 0 100 0 | O 55%, Na 45% |
| 321.4 | 31.1 | A′ (⊥ b) | 208 | 1.6 | 54 0 46 | Na 68%, O 23% |
| 330.3 | 30.3 | A″ (∥ b) | 5.59 | 0.0 | 0 100 0 | O 78%, Na 22% |
| 335.0 | 29.8 | A″ (∥ b) | 6.22 | 0.0 | 0 100 0 | O 91% |
| 335.6 | 29.8 | A′ (⊥ b) | 447 | 3.4 | 11 0 89 | O 87% |
| 343.1 | 29.1 | A″ (∥ b) | 30.0 | 0.2 | 0 100 0 | O 80%, Na 19% |
| 350.6 | 28.5 | A′ (⊥ b) | 17.0 | 0.1 | 72 0 28 | O 81% |
| 356.1 | 28.1 | A″ (∥ b) | 77.7 | 0.6 | 0 100 0 | O 84% |
| 369.3 | 27.1 | A″ (∥ b) | 115 | 0.9 | 0 100 0 | O 83%, Na 16% |
| 377.2 | 26.5 | A′ (⊥ b) | 215 | 1.6 | 22 0 78 | O 74%, Na 19% |
| 380.7 | 26.3 | A′ (⊥ b) | 2.00 | 0.0 | 100 0 0 | O 85% |
| 386.0 | 25.9 | A″ (∥ b) | 32.8 | 0.2 | 0 100 0 | O 85% |
| 392.8 | 25.5 | A′ (⊥ b) | 465 | 3.5 | 76 0 24 | O 82% |
| 396.5 | 25.2 | A″ (∥ b) | 59.6 | 0.5 | 0 100 0 | O 83%, Na 17% |
| 405.3 | 24.7 | A′ (⊥ b) | 569 | 4.3 | 100 0 0 | O 85% |
| 407.9 | 24.5 | A″ (∥ b) | 1311 | 10.0 | 0 100 0 | O 81% |
| 410.5 | 24.4 | A′ (⊥ b) | 793 | 6.0 | 49 0 51 | O 80% |
| 416.0 | 24.0 | A′ (⊥ b) | 343 | 2.6 | 60 0 40 | O 80% |
| 433.3 | 23.1 | A″ (∥ b) | 87.4 | 0.7 | 0 100 0 | O 90% |
| 446.2 | 22.4 | A′ (⊥ b) | 222 | 1.7 | 98 0 2 | O 85% |
| 449.6 | 22.2 | A′ (⊥ b) | 18.0 | 0.1 | 90 0 10 | O 91% |
| 449.7 | 22.2 | A″ (∥ b) | 140 | 1.1 | 0 100 0 | O 93% |
| 454.9 | 22.0 | A′ (⊥ b) | 68.5 | 0.5 | 81 0 19 | O 91% |
| 462.5 | 21.6 | A″ (∥ b) | 297 | 2.3 | 0 100 0 | O 91% |
| 488.0 | 20.5 | A′ (⊥ b) | 231 | 1.8 | 94 0 6 | O 95% |
| 489.8 | 20.4 | A′ (⊥ b) | 169 | 1.3 | 74 0 26 | O 93% |
| 510.5 | 19.6 | A′ (⊥ b) | 419 | 3.2 | 91 0 9 | O 96% |
| 512.0 | 19.5 | A″ (∥ b) | 629 | 4.8 | 0 100 0 | O 95% |
| 535.1 | 18.7 | A′ (⊥ b) | 335 | 2.5 | 99 0 1 | O 91% |
| 538.9 | 18.6 | A″ (∥ b) | 553 | 4.2 | 0 100 0 | O 93% |
| 565.0 | 17.7 | A″ (∥ b) | 44.2 | 0.3 | 0 100 0 | O 92% |
| 578.7 | 17.3 | A′ (⊥ b) | 505 | 3.8 | 6 0 94 | O 89% |
| 609.9 | 16.4 | A′ (⊥ b) | 33.9 | 0.3 | 47 0 53 | O 98% |
| 659.1 | 15.2 | A′ (⊥ b) | 435 | 3.3 | 10 0 90 | O 92% |
| 774.3 | 12.9 | A′ (⊥ b) | 206 | 1.6 | 42 0 58 | O 96% |
| 792.9 | 12.6 | A′ (⊥ b) | 741 | 5.6 | 9 0 91 | O 69%, V 30%; stretches V–O |
| 819.9 | 12.2 | A″ (∥ b) | 601 | 4.6 | 0 100 0 | O 66%, V 33%; stretches V–O |
| 825.4 | 12.1 | A′ (⊥ b) | 361 | 2.7 | 94 0 6 | O 81%, V 19%; stretches V–O |
| 851.3 | 11.7 | A′ (⊥ b) | 379 | 2.9 | 61 0 39 | O 79%, V 20%; stretches V–O |

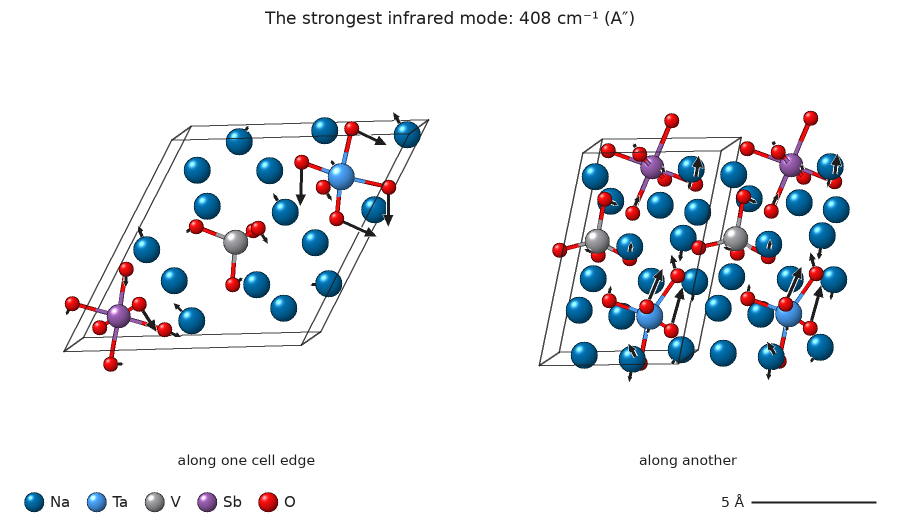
The strongest infrared mode of polymorph F1 of Na15TaVSbO15, at 408 cm⁻¹ (A″). Its kinetic energy and motion: O 81%. The arrows give the atoms' displacements, much enlarged and seen along two edges of the cell. Those under 15% of the largest are left out.

## The spectrum

A line's oscillator tensor is S(αβ) = 4π(e²/4πε₀) p(α) p(β)/V, with e²/4πε₀ = 14.400 eV Å and V = 441.00 Å³, times 521.47² to put it in cm⁻². With ε∞, from the permittivity's run, in the last row:

| cm⁻¹ | S xx | yy | zz | yz | xz | xy |
| --- | --- | --- | --- | --- | --- | --- |
| 76.5 | 357 | 0 | 4335 | 0 | 1243 | 0 |
| 84.2 | 0 | 5513 | 0 | 0 | 0 | 0 |
| 94.7 | 941 | 0 | 576 | 0 | -736 | 0 |
| 96.4 | 0 | 1196 | 0 | 0 | 0 | 0 |
| 103.7 | 7 | 0 | 165 | 0 | -33 | 0 |
| 109.9 | 0 | 232 | 0 | 0 | 0 | 0 |
| 123.5 | 0 | 2894 | 0 | 0 | 0 | 0 |
| 125.8 | 4624 | 0 | 657 | 0 | -1743 | 0 |
| 129.2 | 0 | 860 | 0 | 0 | 0 | 0 |
| 133.9 | 0 | 2908 | 0 | 0 | 0 | 0 |
| 135.7 | 33 | 0 | 3080 | 0 | 318 | 0 |
| 149.6 | 9967 | 0 | 2509 | 0 | 5000 | 0 |
| 154.1 | 486 | 0 | 2827 | 0 | 1172 | 0 |
| 157.8 | 0 | 1598 | 0 | 0 | 0 | 0 |
| 158.9 | 0 | 4008 | 0 | 0 | 0 | 0 |
| 160.2 | 2272 | 0 | 1322 | 0 | -1733 | 0 |
| 165.8 | 0 | 4751 | 0 | 0 | 0 | 0 |
| 171.5 | 1602 | 0 | 216 | 0 | -589 | 0 |
| 174.1 | 2136 | 0 | 463 | 0 | -994 | 0 |
| 174.4 | 0 | 579 | 0 | 0 | 0 | 0 |
| 181.3 | 1057 | 0 | 556 | 0 | -767 | 0 |
| 181.4 | 0 | 39 | 0 | 0 | 0 | 0 |
| 182.6 | 152 | 0 | 9819 | 0 | -1223 | 0 |
| 186.2 | 0 | 7995 | 0 | 0 | 0 | 0 |
| 189.5 | 189 | 0 | 23 | 0 | 66 | 0 |
| 190.5 | 0 | 389 | 0 | 0 | 0 | 0 |
| 197.2 | 0 | 2925 | 0 | 0 | 0 | 0 |
| 201.2 | 5892 | 0 | 99 | 0 | 763 | 0 |
| 205.8 | 939 | 0 | 73 | 0 | -262 | 0 |
| 207.6 | 0 | 4483 | 0 | 0 | 0 | 0 |
| 211.5 | 0 | 0 | 0 | 0 | 0 | 0 |
| 212.6 | 3459 | 0 | 6891 | 0 | 4882 | 0 |
| 218.4 | 1785 | 0 | 2848 | 0 | 2255 | 0 |
| 220.3 | 0 | 795 | 0 | 0 | 0 | 0 |
| 222.5 | 263 | 0 | 794 | 0 | -457 | 0 |
| 227.3 | 0 | 247 | 0 | 0 | 0 | 0 |
| 230.2 | 57 | 0 | 9935 | 0 | -751 | 0 |
| 237.4 | 1367 | 0 | 3341 | 0 | 2137 | 0 |
| 240.8 | 0 | 6049 | 0 | 0 | 0 | 0 |
| 243.5 | 0 | 2 | 0 | 0 | 0 | 0 |
| 243.5 | 151 | 0 | 154 | 0 | 152 | 0 |
| 247.9 | 2926 | 0 | 515 | 0 | -1228 | 0 |
| 252.5 | 0 | 598 | 0 | 0 | 0 | 0 |
| 254.3 | 0 | 282 | 0 | 0 | 0 | 0 |
| 258.1 | 2512 | 0 | 438 | 0 | -1049 | 0 |
| 262.9 | 0 | 580 | 0 | 0 | 0 | 0 |
| 268.6 | 0 | 1465 | 0 | 0 | 0 | 0 |
| 269.5 | 761 | 0 | 2260 | 0 | 1311 | 0 |
| 271.2 | 0 | 1597 | 0 | 0 | 0 | 0 |
| 271.3 | 2468 | 0 | 10604 | 0 | -5116 | 0 |
| 279.4 | 7076 | 0 | 177 | 0 | 1120 | 0 |
| 282.6 | 2243 | 0 | 4544 | 0 | -3193 | 0 |
| 286.9 | 0 | 4963 | 0 | 0 | 0 | 0 |
| 289.3 | 274 | 0 | 2224 | 0 | 781 | 0 |
| 297.0 | 0 | 21311 | 0 | 0 | 0 | 0 |
| 298.7 | 17606 | 0 | 471 | 0 | 2879 | 0 |
| 309.2 | 1209 | 0 | 1427 | 0 | -1314 | 0 |
| 313.6 | 0 | 741 | 0 | 0 | 0 | 0 |
| 321.4 | 12792 | 0 | 11047 | 0 | -11887 | 0 |
| 330.3 | 0 | 639 | 0 | 0 | 0 | 0 |
| 335.0 | 0 | 712 | 0 | 0 | 0 | 0 |
| 335.6 | 5521 | 0 | 45660 | 0 | 15877 | 0 |
| 343.1 | 0 | 3437 | 0 | 0 | 0 | 0 |
| 350.6 | 1407 | 0 | 544 | 0 | -875 | 0 |
| 356.1 | 0 | 8896 | 0 | 0 | 0 | 0 |
| 369.3 | 0 | 13186 | 0 | 0 | 0 | 0 |
| 377.2 | 5383 | 0 | 19247 | 0 | 10179 | 0 |
| 380.7 | 229 | 0 | 1 | 0 | 14 | 0 |
| 386.0 | 0 | 3755 | 0 | 0 | 0 | 0 |
| 392.8 | 40486 | 0 | 12759 | 0 | 22728 | 0 |
| 396.5 | 0 | 6820 | 0 | 0 | 0 | 0 |
| 405.3 | 64803 | 0 | 288 | 0 | -4318 | 0 |
| 407.9 | 0 | 150000 | 0 | 0 | 0 | 0 |
| 410.5 | 44254 | 0 | 46507 | 0 | -45367 | 0 |
| 416.0 | 23399 | 0 | 15886 | 0 | -19280 | 0 |
| 433.3 | 0 | 10000 | 0 | 0 | 0 | 0 |
| 446.2 | 24873 | 0 | 564 | 0 | -3745 | 0 |
| 449.6 | 1848 | 0 | 215 | 0 | 630 | 0 |
| 449.7 | 0 | 16070 | 0 | 0 | 0 | 0 |
| 454.9 | 6319 | 0 | 1523 | 0 | 3102 | 0 |
| 462.5 | 0 | 33950 | 0 | 0 | 0 | 0 |
| 488.0 | 24746 | 0 | 1643 | 0 | -6377 | 0 |
| 489.8 | 14275 | 0 | 5104 | 0 | -8536 | 0 |
| 510.5 | 43690 | 0 | 4270 | 0 | -13659 | 0 |
| 512.0 | 0 | 72000 | 0 | 0 | 0 | 0 |
| 535.1 | 37807 | 0 | 564 | 0 | 4616 | 0 |
| 538.9 | 0 | 63261 | 0 | 0 | 0 | 0 |
| 565.0 | 0 | 5061 | 0 | 0 | 0 | 0 |
| 578.7 | 3734 | 0 | 54015 | 0 | 14202 | 0 |
| 609.9 | 1831 | 0 | 2046 | 0 | -1935 | 0 |
| 659.1 | 5031 | 0 | 44727 | 0 | 15001 | 0 |
| 774.3 | 9911 | 0 | 13681 | 0 | 11644 | 0 |
| 792.9 | 7289 | 0 | 77489 | 0 | -23766 | 0 |
| 819.9 | 0 | 68836 | 0 | 0 | 0 | 0 |
| 825.4 | 38941 | 0 | 2336 | 0 | -9538 | 0 |
| 851.3 | 26577 | 0 | 16752 | 0 | 21100 | 0 |
| ε∞ | 2.866 | 2.854 | 2.740 | 0.000 | -0.006 | 0.000 |

Each line is a damped oscillator, which adds S/(ω₀² − ω² − iγω) to ε∞. A harmonic calculation gives no γ, so for drawing and tabulating the curves it is set to 3 cm⁻¹ plus 2% of ω₀, which is a setting and not a result. The peaks' heights rest on that, and their areas don't. With the complex index N = √ε, the reflectivity at normal incidence is |(N − 1)/(N + 1)|² and the absorption coefficient is 4πω Im N, with ω in cm⁻¹. Where a line is strong enough for its longitudinal frequency to lie well above it compared with the damping, the real part of the permittivity along its polarisation is negative over much of the range between the two, so light of that polarisation is strongly reflected there (a reststrahlen band), with a peak reflectivity that depends on the assumed damping. The permittivity has off-diagonal entries, which mix the polarisations, so these curves from its diagonal are approximate.

| cm⁻¹ | ε xx (real, imaginary) | ε yy (real, imaginary) | ε zz (real, imaginary) | Reflectivity along x, y, z (%) | Mean absorption (cm⁻¹) |
| --- | --- | --- | --- | --- | --- |
| 10 | 6.89, 0.01 | 7.62, 0.01 | 6.79, 0.01 | 20.1 21.9 19.8 | 0.219 |
| 20 | 6.92, 0.01 | 7.68, 0.02 | 6.85, 0.02 | 20.2 22.1 20.0 | 0.921 |
| 30 | 6.97, 0.02 | 7.79, 0.04 | 6.96, 0.04 | 20.3 22.3 20.3 | 2.28 |
| 40 | 7.05, 0.03 | 7.97, 0.06 | 7.16, 0.06 | 20.5 22.7 20.8 | 4.75 |
| 50 | 7.17, 0.04 | 8.26, 0.10 | 7.50, 0.11 | 20.8 23.4 21.6 | 9.66 |
| 60 | 7.35, 0.07 | 8.77, 0.18 | 8.20, 0.27 | 21.3 24.5 23.3 | 22.4 |
| 70 | 7.72, 0.18 | 9.87, 0.44 | 10.53, 1.40 | 22.2 26.8 28.2 | 93.8 |
| 80 | 7.25, 0.43 | 13.92, 3.52 | 1.15, 3.78 | 21.1 34.3 21.6 | 581 |
| 90 | 8.31, 0.56 | 3.83, 2.36 | 5.31, 0.69 | 23.6 14.8 15.8 | 310 |
| 100 | 7.18, 0.53 | 5.03, 1.27 | 5.50, 0.53 | 20.9 15.6 16.3 | 206 |
| 110 | 8.36, 0.37 | 7.12, 0.92 | 6.25, 0.29 | 23.7 20.9 18.4 | 136 |
| 120 | 10.42, 1.46 | 9.53, 2.09 | 7.34, 0.48 | 28.1 26.8 21.3 | 327 |
| 130 | 5.62, 2.34 | 7.02, 3.31 | 8.07, 1.33 | 18.9 23.4 23.4 | 722 |
| 140 | 9.29, 1.43 | 5.47, 1.20 | 5.94, 1.77 | 25.9 16.8 18.7 | 497 |
| 150 | 5.78, 11.51 | 8.27, 1.17 | 7.30, 4.29 | 38.9 23.7 25.6 | 1792 |
| 160 | 4.24, 3.61 | 6.33, 6.05 | 4.97, 2.54 | 19.4 28.0 17.8 | 1654 |
| 170 | 6.17, 2.65 | 4.00, 2.65 | 6.99, 1.33 | 20.6 16.0 20.9 | 1000 |
| 180 | 4.91, 1.88 | 7.39, 2.23 | 9.39, 5.88 | 16.2 22.7 30.7 | 1314 |
| 190 | 6.12, 1.06 | 3.12, 3.83 | 3.10, 1.79 | 18.4 19.4 11.2 | 1320 |
| 200 | 7.45, 4.42 | 4.02, 2.43 | 5.91, 1.03 | 26.0 15.4 17.8 | 1317 |
| 210 | 5.45, 2.75 | 3.16, 2.59 | 8.34, 3.84 | 19.3 14.4 26.5 | 1672 |
| 220 | 4.13, 1.89 | 4.72, 1.12 | 4.83, 3.65 | 14.2 14.4 20.4 | 1375 |
| 230 | 5.54, 0.77 | 5.79, 0.84 | 4.71, 6.73 | 16.6 17.3 28.9 | 1602 |
| 240 | 6.18, 1.25 | 6.20, 3.43 | 2.20, 2.47 | 18.8 22.1 13.0 | 1669 |
| 250 | 6.05, 1.85 | 5.23, 1.11 | 4.13, 1.09 | 19.1 16.0 12.5 | 920 |
| 260 | 6.40, 1.77 | 6.26, 0.94 | 5.96, 1.35 | 19.9 18.7 18.3 | 881 |
| 270 | 7.74, 2.45 | 6.65, 1.86 | 6.32, 5.79 | 23.7 20.6 27.4 | 2097 |
| 280 | 6.69, 4.48 | 7.80, 1.52 | 4.02, 2.96 | 25.0 22.9 17.1 | 2104 |
| 290 | 7.27, 2.52 | 8.30, 3.95 | 3.65, 2.03 | 22.7 26.6 13.4 | 1991 |
| 300 | 4.29, 6.78 | 1.79, 5.93 | 5.15, 1.17 | 29.0 28.6 15.8 | 3902 |
| 310 | 4.95, 2.30 | 3.90, 1.37 | 6.82, 1.82 | 17.2 12.3 20.9 | 1545 |
| 320 | 6.20, 4.70 | 5.37, 0.82 | 8.38, 4.94 | 24.8 16.1 28.1 | 2529 |
| 330 | 4.75, 2.21 | 6.69, 1.03 | 9.41, 7.21 | 16.5 19.9 32.7 | 2484 |
| 340 | 4.82, 1.74 | 7.71, 1.65 | -3.28, 8.13 | 15.7 22.8 49.4 | 4470 |
| 350 | 6.38, 1.28 | 8.50, 2.12 | 0.35, 2.07 | 19.3 24.8 16.7 | 2270 |
| 360 | 7.82, 1.10 | 7.96, 3.10 | 2.90, 1.33 | 22.7 24.8 9.1 | 1684 |
| 370 | 10.05, 1.83 | 7.97, 4.71 | 5.36, 2.47 | 27.6 27.2 18.5 | 2494 |
| 380 | 11.86, 3.86 | 9.64, 2.78 | 2.58, 4.88 | 31.8 27.5 23.7 | 3515 |
| 390 | 15.29, 10.54 | 13.11, 4.63 | 4.41, 4.13 | 40.8 33.9 21.3 | 4598 |
| 400 | 12.12, 13.96 | 18.64, 12.67 | 4.74, 4.14 | 42.7 44.4 21.6 | 6805 |
| 410 | -2.17, 21.45 | -7.05, 29.38 | 3.01, 12.20 | 56.7 64.2 41.7 | 17082 |
| 420 | -8.09, 8.36 | -7.35, 6.56 | -4.77, 5.14 | 65.2 65.8 58.2 | 14952 |
| 430 | -2.77, 3.15 | -1.64, 4.14 | -2.12, 1.48 | 51.0 39.4 57.6 | 9274 |
| 440 | 1.09, 3.82 | 0.07, 3.27 | -0.48, 0.80 | 22.0 24.6 33.8 | 6093 |
| 450 | -1.58, 5.28 | 1.41, 5.15 | 0.39, 0.73 | 39.8 26.6 8.0 | 7075 |
| 460 | -0.94, 2.38 | 1.41, 6.64 | 0.78, 0.54 | 32.9 31.6 2.3 | 6268 |
| 470 | 1.41, 1.67 | -1.97, 3.33 | 1.41, 0.40 | 8.6 42.9 1.4 | 4919 |
| 480 | 3.84, 3.07 | 0.49, 1.58 | 2.03, 0.59 | 17.1 12.3 3.9 | 3423 |
| 490 | 0.93, 6.92 | 2.66, 1.60 | 1.80, 1.30 | 33.5 9.5 6.3 | 5478 |
| 500 | 1.23, 3.78 | 5.25, 3.11 | 1.83, 0.64 | 21.3 19.7 3.4 | 4313 |
| 510 | 0.42, 7.51 | 4.64, 10.49 | 2.04, 0.90 | 36.3 37.4 5.0 | 8634 |
| 520 | -1.64, 3.39 | -2.25, 5.52 | 2.08, 0.45 | 39.6 43.7 3.8 | 8335 |
| 530 | 0.48, 4.29 | 1.25, 4.68 | 2.54, 0.37 | 26.4 25.2 5.5 | 6303 |
| 540 | -3.44, 3.92 | -2.95, 9.02 | 2.93, 0.40 | 53.5 48.7 7.1 | 10611 |
| 550 | -2.30, 1.26 | -4.47, 2.89 | 3.48, 0.51 | 63.6 65.8 9.4 | 9023 |
| 560 | -1.16, 0.67 | -2.58, 1.53 | 4.29, 0.95 | 59.2 62.7 12.8 | 7079 |
| 570 | -0.40, 0.57 | -2.06, 1.04 | 5.44, 2.75 | 37.5 64.9 19.3 | 6662 |
| 580 | -0.20, 0.72 | -1.29, 0.52 | 1.34, 6.32 | 25.2 68.2 30.8 | 8369 |
| 590 | 0.06, 0.37 | -0.70, 0.34 | -0.30, 2.02 | 19.2 63.3 24.0 | 5776 |
| 600 | 0.45, 0.30 | -0.26, 0.25 | 0.85, 0.88 | 4.5 50.4 4.4 | 3025 |
| 610 | 0.64, 0.37 | 0.07, 0.20 | 1.47, 0.71 | 2.3 23.2 2.8 | 1974 |
| 620 | 0.79, 0.22 | 0.35, 0.16 | 1.92, 0.49 | 0.7 6.7 3.3 | 1135 |
| 630 | 1.04, 0.17 | 0.58, 0.14 | 2.48, 0.50 | 0.2 2.0 5.4 | 884 |
| 640 | 1.27, 0.19 | 0.77, 0.12 | 3.14, 0.79 | 0.5 0.5 8.5 | 999 |
| 650 | 1.49, 0.31 | 0.95, 0.11 | 3.89, 1.99 | 1.4 0.1 13.9 | 1826 |
| 660 | 1.34, 0.55 | 1.10, 0.10 | 1.47, 4.24 | 1.8 0.1 22.8 | 4175 |
| 670 | 1.30, 0.25 | 1.24, 0.09 | 0.10, 1.58 | 0.7 0.3 16.9 | 2833 |
| 680 | 1.49, 0.14 | 1.37, 0.08 | 0.83, 0.64 | 1.1 0.6 2.8 | 1213 |
| 690 | 1.64, 0.11 | 1.49, 0.08 | 1.34, 0.37 | 1.6 1.0 1.1 | 677 |
| 700 | 1.78, 0.10 | 1.61, 0.08 | 1.70, 0.27 | 2.1 1.4 2.0 | 500 |
| 710 | 1.91, 0.10 | 1.72, 0.08 | 1.99, 0.23 | 2.6 1.8 3.0 | 435 |
| 720 | 2.04, 0.10 | 1.83, 0.08 | 2.25, 0.22 | 3.1 2.3 4.1 | 422 |
| 730 | 2.17, 0.11 | 1.94, 0.09 | 2.51, 0.24 | 3.7 2.7 5.2 | 450 |
| 740 | 2.32, 0.14 | 2.06, 0.10 | 2.80, 0.30 | 4.3 3.2 6.5 | 528 |
| 750 | 2.49, 0.20 | 2.19, 0.11 | 3.16, 0.43 | 5.1 3.8 8.1 | 694 |
| 760 | 2.72, 0.34 | 2.33, 0.14 | 3.65, 0.74 | 6.2 4.4 10.3 | 1089 |
| 770 | 2.84, 0.76 | 2.51, 0.19 | 4.11, 1.60 | 7.4 5.2 13.4 | 2166 |
| 780 | 2.48, 0.83 | 2.74, 0.27 | 4.04, 2.57 | 6.2 6.2 15.9 | 3118 |
| 790 | 2.58, 0.86 | 3.06, 0.44 | 3.07, 5.07 | 6.7 7.7 24.0 | 5239 |
| 800 | 2.57, 0.78 | 3.53, 0.86 | -0.65, 3.47 | 6.4 10.1 30.8 | 6411 |
| 810 | 3.03, 0.96 | 4.03, 2.15 | -0.17, 1.38 | 8.5 14.6 21.0 | 5679 |
| 820 | 3.18, 2.10 | 1.85, 4.35 | 0.55, 0.82 | 12.5 22.4 6.3 | 7657 |
| 830 | 1.45, 2.32 | -0.23, 2.09 | 0.96, 0.66 | 12.7 23.1 2.4 | 7650 |
| 840 | 1.52, 1.48 | 0.27, 0.83 | 1.35, 0.71 | 7.3 10.6 2.6 | 4917 |
| 850 | 1.28, 1.90 | 0.73, 0.42 | 1.21, 1.16 | 10.4 1.9 5.4 | 5096 |
| 860 | 0.56, 1.10 | 1.04, 0.26 | 0.77, 0.70 | 8.2 0.4 3.5 | 3859 |
| 870 | 0.85, 0.48 | 1.24, 0.17 | 0.98, 0.33 | 1.7 0.4 0.7 | 1796 |
| 880 | 1.13, 0.27 | 1.40, 0.12 | 1.19, 0.19 | 0.5 0.8 0.4 | 978 |
| 890 | 1.33, 0.17 | 1.51, 0.09 | 1.34, 0.13 | 0.7 1.1 0.6 | 635 |
| 900 | 1.48, 0.12 | 1.61, 0.08 | 1.46, 0.10 | 1.0 1.4 0.9 | 458 |
| 910 | 1.59, 0.09 | 1.68, 0.06 | 1.55, 0.08 | 1.4 1.7 1.2 | 353 |
| 920 | 1.68, 0.07 | 1.75, 0.05 | 1.63, 0.06 | 1.7 1.9 1.5 | 284 |
| 930 | 1.76, 0.06 | 1.81, 0.04 | 1.70, 0.05 | 2.0 2.2 1.7 | 236 |
| 940 | 1.82, 0.05 | 1.86, 0.04 | 1.76, 0.05 | 2.2 2.4 2.0 | 200 |
| 950 | 1.87, 0.04 | 1.90, 0.03 | 1.81, 0.04 | 2.4 2.5 2.2 | 174 |
| 960 | 1.92, 0.04 | 1.94, 0.03 | 1.85, 0.04 | 2.6 2.7 2.3 | 153 |
| 970 | 1.96, 0.03 | 1.98, 0.03 | 1.89, 0.03 | 2.8 2.8 2.5 | 136 |
| 980 | 2.00, 0.03 | 2.01, 0.02 | 1.93, 0.03 | 3.0 3.0 2.7 | 122 |
| 990 | 2.04, 0.03 | 2.04, 0.02 | 1.96, 0.03 | 3.1 3.1 2.8 | 111 |
| 1000 | 2.07, 0.02 | 2.07, 0.02 | 1.99, 0.02 | 3.2 3.2 2.9 | 102 |

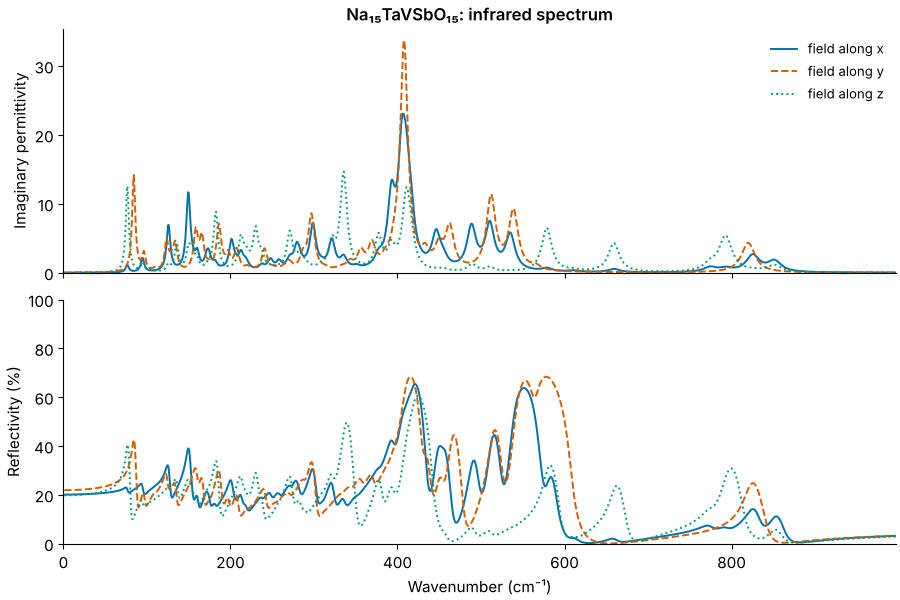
The imaginary permittivity (top) and the reflectivity at normal incidence (bottom) of polymorph F1 of Na15TaVSbO15, for light polarised along each Cartesian axis. Each line has an assumed width of 3 cm⁻¹ plus 2% of its frequency.

Without damping, the widest bands of negative permittivity are 535–572 cm⁻¹ along x; 565–608 cm⁻¹ along y; 416–443 cm⁻¹ along z.

## Error bars

The whole strength is 13156 ± 474 km/mol per formula unit. Worked out again, it changes by 473.5 with the Born charges raised by the program's estimate of their error. With the field's response in HSE06 instead it is 13585 km/mol per formula unit, which the error bar leaves out.

The error bars are numerical, and rounded up. They leave out the functional's own error, which is usually the larger, and all effects of temperature.

## Limits

Widths are assumed. Overtones, combinations, free carriers and the shifts that a powder's grains cause are left out.
